# Isotope shifts of the vibrations: Ca3Sc2Cr2S3F18, polymorph F1

The nominal charges in Ca3Sc2Cr2S3F18 are Ca +2, Sc +3, Cr +6, S -2 and F -1.

The state of this polymorph that was run is F1-1.

The modes are from r²SCAN+rVV10 with a Hubbard U of 3.11 eV on Cr, in our DFT code. The log of the vibrations tells of the spins and the U.

Changing an isotope changes the masses and leaves the force constants alone, so the shifts show which atoms each line belongs to. The dynamical matrix was built again from the force constants that were calculated for the vibrations at Γ, with each of the elements below in turn given another mass, and modes were paired by the overlap of their eigenvectors. A star marks a pair whose squared overlap is under 0.7, where the new mass mixes neighbouring modes and the shift means little. The masses are physical constants.

| Element | Usual mass (amu) | Substituted mass (amu) |
| --- | --- | --- |
| S | 32.060 | 33.968 |
| Ca | 40.078 | 43.955 |
| Cr | 51.996 | 53.939 |

| cm⁻¹ | Symmetry | S's share (%), and shift with ³⁴S (cm⁻¹) | Ca's share (%), and shift with ⁴⁴Ca (cm⁻¹) | Cr's share (%), and shift with ⁵⁴Cr (cm⁻¹) |
| --- | --- | --- | --- | --- |
| 43.6 | A | 85, -1.06 | 2, -0.05 | 2, -0.02 |
| 56.8 | A | 51, -0.86 | 10, -0.27 | 6, -0.06 |
| 58.9 | A | 14, -0.30 | 17, -0.49 | 6, -0.06 |
| 64.2 | A | 56, -1.04 | 9, -0.26 | 5, -0.06 |
| 66.9 | A | 18, -0.29 | 8, -0.25 | 17, -0.21 |
| 76.9 | A | 43, -0.96 | 15, -0.61 | 6, -0.09 |
| 78.9 | A | 10, -0.23 | 14, -0.51 | 11, -0.16 |
| 87.6 | A | 11, -0.62 | 8, -0.36 | 8, -0.13 |
| 88.8 | A | 24, -0.77* | 9, -0.39 | 4, -0.06 |
| 89.7 | A | 33, -0.47 | 4, -0.15 | 8, -0.13 |
| 93.4 | A | 15, -0.39 | 7, -0.32 | 8, -0.15 |
| 95.5 | A | 20, -0.58 | 16, -0.74 | 10, -0.17 |
| 96.0 | A | 9, -0.21 | 14, -0.66 | 4, -0.08 |
| 98.8 | A | 27, -0.96 | 9, -0.44 | 6, -0.10 |
| 100.8 | A | 16, -0.48 | 16, -0.80 | 9, -0.17 |
| 102.6 | A | 38, -0.92 | 9, -0.40 | 6, -0.12 |
| 107.4 | A | 25, -0.74 | 12, -0.62 | 7, -0.13 |
| 110.4 | A | 9, -0.23 | 17, -0.91 | 4, -0.07 |
| 113.5 | A | 1, -0.03 | 9, -0.59 | 10, -0.22 |
| 114.4 | A | 7, -0.23 | 8, -0.46 | 10, -0.21 |
| 117.1 | A | 16, -0.46 | 17, -0.85 | 8, -0.17 |
| 122.1 | A | 3, -0.11 | 13, -0.77 | 6, -0.13 |
| 124.0 | A | 0, -0.01 | 16, -1.01 | 3, -0.08 |
| 125.6 | A | 3, -0.10 | 18, -1.04 | 7, -0.16 |
| 132.4 | A | 1, -0.05 | 9, -0.57 | 7, -0.16 |
| 135.5 | A | 2, -0.07 | 7, -0.57 | 4, -0.11 |
| 137.9 | A | 2, -0.09 | 16, -1.01 | 4, -0.09 |
| 141.4 | A | 4, -0.18 | 14, -0.95 | 11, -0.28 |
| 143.4 | A | 3, -0.11 | 22, -1.51 | 5, -0.14 |
| 146.0 | A | 3, -0.11 | 16, -1.19 | 5, -0.14 |
| 147.9 | A | 3, -0.15 | 11, -0.82 | 2, -0.06 |
| 150.1 | A | 4, -0.24 | 16, -1.08 | 3, -0.08 |
| 153.9 | A | 3, -0.27 | 20, -1.48 | 6, -0.18 |
| 156.7 | A | 3, -0.45 | 10, -0.89 | 5, -0.15 |
| 157.4 | A | 1, -0.07 | 13, -0.94 | 5, -0.13 |
| 160.9 | A | 78, -3.35* | 4, -0.29* | 1, -0.05 |
| 161.5 | A | 3, -0.13 | 10, -1.19* | 7, -0.21 |
| 162.4 | A | 4, -0.47* | 13, -0.89 | 6, -0.18 |
| 165.1 | A | 50, -2.35* | 12, -1.07 | 4, -0.14 |
| 168.1 | A | 1, -0.03 | 38, -2.87 | 3, -0.09 |
| 170.2 | A | 19, -0.93 | 13, -1.22 | 5, -0.15 |
| 171.5 | A | 18, -0.46 | 16, -1.20 | 2, -0.08 |
| 175.3 | A | 3, -0.12 | 29, -2.50 | 4, -0.14 |
| 178.1 | A | 2, -0.12 | 13, -1.18 | 11, -0.37 |
| 180.5 | A | 4, -0.20 | 32, -2.71* | 2, -0.06 |
| 181.3 | A | 3, -0.17 | 23, -1.58 | 7, -0.22 |
| 183.4 | A | 9, -0.54 | 24, -2.29 | 4, -0.12 |
| 185.3 | A | 1, -0.05 | 17, -1.02 | 9, -0.33 |
| 191.0 | A | 6, -0.33 | 19, -1.72 | 6, -0.22 |
| 192.4 | A | 1, -0.07 | 11, -1.02 | 3, -0.10 |
| 193.5 | A | 2, -0.17 | 9, -0.70 | 5, -0.17 |
| 193.9 | A | 1, -0.04 | 17, -1.58 | 5, -0.18 |
| 197.0 | A | 8, -0.68 | 24, -2.30 | 4, -0.17 |
| 201.5 | A | 3, -0.35 | 15, -1.48 | 4, -0.14 |
| 203.7 | A | 9, -1.36* | 12, -1.14 | 4, -0.16 |
| 205.0 | A | 15, -0.72* | 15, -1.45 | 3, -0.11 |
| 206.9 | A | 25, -1.06* | 22, -2.12 | 4, -0.16 |
| 208.9 | A | 15, -0.94* | 17, -1.49 | 3, -0.10 |
| 211.4 | A | 14, -1.25* | 7, -0.95* | 5, -0.19 |
| 212.1 | A | 14, -0.32 | 14, -1.10* | 4, -0.14 |
| 215.8 | A | 5, -0.70 | 9, -0.84 | 4, -0.17 |
| 216.9 | A | 1, -0.23* | 20, -2.13 | 6, -0.26 |
| 218.5 | A | 14, -1.20* | 17, -1.94 | 4, -0.16 |
| 220.6 | A | 40, -1.25* | 18, -1.60 | 2, -0.07 |
| 222.6 | A | 2, -0.10 | 21, -2.23 | 3, -0.10 |
| 224.7 | A | 9, -0.38 | 15, -1.47 | 5, -0.19 |
| 228.1 | A | 1, -0.05 | 13, -1.39 | 2, -0.10 |
| 231.1 | A | 1, -0.06 | 11, -1.26 | 3, -0.12 |
| 232.0 | A | 2, -0.08 | 17, -1.94 | 3, -0.13 |
| 237.0 | A | 2, -0.09 | 11, -1.53* | 8, -0.35 |
| 238.8 | A | 1, -0.04 | 17, -1.45* | 5, -0.21 |
| 239.4 | A | 4, -0.27 | 24, -3.06* | 2, -0.09 |
| 242.2 | A | 3, -0.17 | 21, -2.28 | 4, -0.17 |
| 243.8 | A | 0, -0.03 | 15, -1.75* | 4, -0.19 |
| 245.8 | A | 0, -0.03 | 17, -2.03* | 3, -0.16 |
| 246.5 | A | 1, -0.05 | 21, -1.61* | 3, -0.13 |
| 248.8 | A | 1, -0.10 | 14, -1.55 | 5, -0.23 |
| 254.2 | A | 0, -0.02 | 12, -1.35 | 10, -0.47 |
| 256.4 | A | 3, -0.26 | 16, -1.75 | 4, -0.17 |
| 262.8 | A | 0, -0.01 | 15, -1.86 | 3, -0.15 |
| 266.0 | A | 3, -0.58 | 14, -1.88 | 2, -0.09 |
| 267.1 | A | 2, -0.25 | 13, -1.35 | 5, -0.23 |
| 271.9 | A | 1, -0.14 | 22, -3.15 | 7, -0.38 |
| 273.6 | A | 2, 0.34* | 24, -3.44* | 3, -0.14 |
| 275.5 | A | 11, 0.28* | 24, -2.97* | 1, -0.04 |
| 276.5 | A | 1, 0.10 | 13, -1.41 | 3, -0.13 |
| 280.2 | A | 38, -7.74* | 15, -2.85* | 4, -0.23 |
| 280.8 | A | 40, -0.38* | 10, -0.63* | 3, -0.11 |
| 282.0 | A | 6, -0.45 | 24, -2.65* | 2, -0.12 |
| 284.0 | A | 0, -0.04 | 18, -2.28 | 3, -0.14 |
| 285.9 | A | 1, -0.01 | 23, -2.56 | 2, -0.11 |
| 291.3 | A | 66, -5.72 | 5, -0.72 | 2, -0.12 |
| 296.4 | A | 7, -0.40 | 5, -0.65 | 5, -0.32 |
| 297.1 | A | 7, -0.18 | 22, -2.83 | 3, -0.18 |
| 298.5 | A | 2, -0.07 | 14, -2.03 | 6, -0.34 |
| 302.0 | A | 1, -0.08 | 16, -1.61 | 4, -0.22 |
| 304.6 | A | 2, -0.12 | 15, -1.86 | 2, -0.12 |
| 307.4 | A | 1, -0.05 | 10, -1.41 | 8, -0.48 |
| 308.4 | A | 2, -0.10 | 10, -1.29 | 6, -0.31 |
| 311.6 | A | 1, -0.08 | 15, -2.04 | 5, -0.30 |
| 316.6 | A | 0, -0.03 | 6, -0.89 | 2, -0.11 |
| 319.0 | A | 0, -0.02 | 8, -1.03 | 3, -0.21 |
| 320.6 | A | 0, -0.02 | 7, -1.03 | 11, -0.63 |
| 322.9 | A | 0, -0.02 | 10, -1.39 | 2, -0.14 |
| 326.0 | A | 0, -0.04 | 11, -1.77 | 7, -0.40 |
| 328.2 | A | 0, -0.01 | 12, -1.43 | 3, -0.16 |
| 333.2 | A | 0, -0.04 | 13, -2.61* | 7, -0.50 |
| 333.9 | A | 0, -0.01 | 10, -0.64* | 4, -0.18 |
| 339.2 | A | 0, -0.04 | 10, -1.41* | 6, -0.37 |
| 340.4 | A | 0, -0.02 | 16, -2.16* | 7, -0.42 |
| 346.4 | A | 0, -0.03 | 8, -1.26 | 6, -0.39 |
| 355.1 | A | 1, -0.11 | 15, -2.22 | 2, -0.17 |
| 358.5 | A | 1, -0.17 | 11, -1.71 | 7, -0.45 |
| 359.8 | A | 0, -0.01 | 4, -0.78 | 8, -0.53 |
| 361.8 | A | 1, -0.18 | 14, -1.81 | 13, -0.84 |
| 370.7 | A | 3, -1.55* | 5, -0.85 | 13, -0.85 |
| 377.0 | A | 7, 0.10* | 9, -1.95* | 11, -0.78 |
| 377.3 | A | 9, 1.35* | 7, -0.67* | 5, -0.32 |
| 382.0 | A | 64, -9.43* | 3, -0.54 | 1, -0.09 |
| 386.7 | A | 0, -0.02 | 7, -1.17 | 8, -0.56 |
| 389.1 | A | 10, -0.55 | 7, -1.18 | 10, -0.72 |
| 396.2 | A | 2, -0.18 | 8, -1.44 | 6, -0.45 |
| 401.0 | A | 2, -0.16 | 6, -0.89 | 9, -0.67 |
| 407.0 | A | 1, -1.25* | 6, -1.07 | 8, -0.59 |
| 412.5 | A | 0, -0.05 | 1, -0.23 | 7, -0.53 |
| 416.3 | A | 1, -0.09 | 5, -0.72 | 7, -0.55 |
| 418.6 | A | 95, -10.51* | 0, -0.02 | 0, -0.03 |
| 420.8 | A | 1, -0.06 | 1, -0.20 | 19, -1.52 |
| 423.7 | A | 3, -0.31 | 2, -0.27 | 4, -0.28 |
| 434.2 | A | 1, 0.06 | 2, -0.28 | 8, -0.64 |
| 435.7 | A | 9, 1.77* | 1, -0.19 | 12, -0.94 |
| 436.9 | A | 1, -0.30* | 2, -0.33 | 9, -0.69 |
| 441.9 | A | 3, -0.03 | 1, -0.17 | 5, -0.40 |
| 443.1 | A | 80, -13.51* | 0, -0.04 | 1, -0.09 |
| 447.4 | A | 3, -0.11 | 1, -0.17 | 4, -0.30 |
| 457.0 | A | 1, 0.05 | 1, -0.20 | 4, -0.39 |
| 464.0 | A | 17, 0.71 | 1, -0.14 | 7, -0.65 |
| 467.3 | A | 61, -13.46* | 0, -0.04 | 6, -0.67 |
| 468.6 | A | 15, -0.24 | 1, -0.15 | 11, -0.92 |
| 469.8 | A | 3, -0.07 | 1, -0.11 | 8, -0.55 |
| 476.1 | A | 1, -0.06 | 2, -0.48 | 9, -0.81 |
| 481.1 | A | 2, -0.13 | 1, -0.17 | 18, -1.90 |
| 484.8 | A | 0, -0.04 | 1, -0.27 | 26, -1.99 |
| 490.0 | A | 0, 0.07 | 1, -0.22 | 16, -1.41 |
| 491.1 | A | 0, -0.01 | 1, -0.19 | 15, -1.17 |
| 500.3 | A | 97, -14.07 | 0, -0.01 | 1, -0.05 |
| 501.2 | A | 0, -0.22 | 0, -0.08 | 19, -1.83 |
| 504.0 | A | 0, -0.37* | 0, -0.10 | 26, -2.16 |
| 518.1 | A | 77, -13.50* | 0, -0.07 | 5, -0.88 |
| 520.4 | A | 21, -0.51 | 1, -0.21 | 16, -1.38* |
| 521.6 | A | 1, -0.06 | 1, -0.18 | 22, -1.78 |
| 526.3 | A | 1, -0.10 | 1, -0.32 | 19, -1.71 |
| 535.4 | A | 1, -0.06 | 1, -0.19 | 25, -2.42 |
| 537.8 | A | 0, -0.03 | 0, -0.04 | 23, -2.21 |
| 549.0 | A | 0, -0.01 | 1, -0.15 | 16, -1.62 |
| 556.7 | A | 0, -0.03 | 1, -0.16 | 18, -1.79 |
| 565.9 | A | 0, -0.02 | 1, -0.30 | 12, -1.22 |
| 570.2 | A | 0, -0.01 | 1, -0.20 | 9, -0.87 |
| 582.1 | A | 0, 0.00 | 2, -0.50 | 6, -0.70 |
| 585.1 | A | 0, -0.02 | 1, -0.23 | 7, -0.67 |
| 589.9 | A | 0, -0.01 | 1, -0.42 | 13, -1.40 |
| 590.8 | A | 0, -0.02 | 2, -0.51 | 7, -0.74 |
| 608.8 | A | 0, -0.01 | 1, -0.32 | 21, -2.21 |
| 620.5 | A | 0, 0.00 | 1, -0.30 | 26, -2.81 |
| 632.2 | A | 0, -0.01 | 1, -0.18 | 13, -1.43 |

For a small change of mass, or a mode that the element dominates, and unless the mode mixes with a near one of its own symmetry, a shift is close to ω[√(1 − s(1 − m/m′)) − 1], where m and m′ are the two masses and s is the element's share of the kinetic energy. That is exact for a diatomic molecule, and for any mode to first order in the change of mass. For the mode at 500 cm⁻¹ (A) with ³⁴S that is 500.3 × [√(1 − 0.974 × 0.0562) − 1] = -13.87 cm⁻¹, against -14.07 from the whole matrix. The shifts are harmonic, and leave out the change of volume and the disorder of a mixture of isotopes.

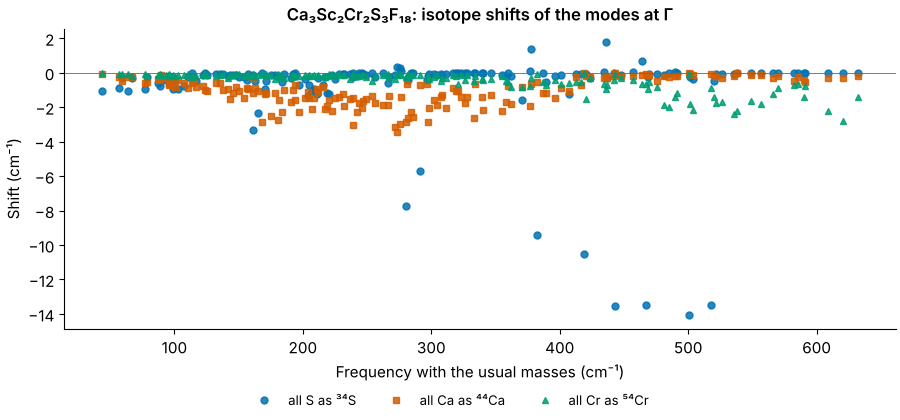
How far each real mode at Γ of polymorph F1 of Ca3Sc2Cr2S3F18 moves when all atoms of one element are given another isotope's mass.
